# Piezoelectricity, polarisation and second harmonics: Nb2V6SnO21, polymorph S2389

The nominal charges in Nb2V6SnO21 are Nb +5, V +5, Sn +2 and O -2.

## Strained cells

The point group 1 has no inversion centre, so a strain can polarise the crystal. The relaxed cell was strained in each of the six ways, in both senses, with the atoms held at their fractional places. Each cell gave its polarisation as a Berry phase, its stress and its forces, in r²SCAN+rVV10 with a Hubbard U of 5.39 eV on V in our DFT code, on a mesh of 4×3×3 k-points. Shears are engineering strains, and a positive stress is a tension. The phases are along the cell's three vectors, in cycles, and only their changes mean anything. For each cell our DFT code printed the axis, the mesh, and the electronic, ionic and total phases, and returned the stress in GPa, as xx, yy, zz, yz, xz and xy, and the forces in eV/Å:

```
strain xx +1%
b1 4×3×3 -0.30193883 227.84874901 227.54681018
b2 4×3×3 -0.36087440 240.85602992 240.49515552
b3 4×3×3 0.54059799 243.41736910 243.95796709
stress 3.2984 1.0798 1.1235 -0.1513 0.1147 -0.0194
O1 -0.03444 -0.06722 0.01433
O2 -0.33494 -0.13820 -0.04517
O3 0.03359 0.07250 -0.01162
O4 0.33077 0.13113 0.04229
O5 0.26129 -0.13313 -0.00980
O6 0.03531 -0.01318 -0.02278
O7 -0.25248 0.13171 0.01169
O8 -0.05297 0.01374 0.02577
O9 0.24301 -0.04707 0.04893
O10 0.11878 -0.07316 0.13049
O11 -0.15068 0.02232 0.01983
O12 -0.09960 0.06005 -0.11746
O13 -0.00043 0.00426 0.00855
O14 -0.00304 0.00431 0.00343
O15 -0.03620 -0.07561 0.01320
O16 -0.31752 -0.12730 -0.05238
O17 0.03714 0.07039 -0.01799
O18 0.34557 0.12339 0.05833
O19 0.23843 -0.13398 0.03462
O20 0.03724 -0.00585 -0.00730
O21 -0.22991 0.13226 -0.01316
O22 -0.03453 0.02422 0.04240
O23 0.14963 -0.02068 -0.02739
O24 0.09895 -0.07109 0.12825
O25 -0.24112 0.04405 -0.06679
O26 -0.10162 0.06722 -0.12802
O27 0.00378 0.00402 -0.00194
O28 0.00542 -0.01796 -0.00701
O29 -0.01729 -0.02647 0.01871
O30 -0.40455 -0.16554 -0.05532
O31 0.01777 0.02560 -0.01753
O32 0.37376 0.17120 0.04687
O33 0.29944 -0.15241 0.02471
O34 0.13705 -0.05027 -0.14535
O35 -0.31476 0.15257 -0.03476
O36 -0.13394 0.03733 0.12987
O37 0.11411 -0.01232 -0.02861
O38 0.09050 -0.05662 0.12881
O39 -0.09547 0.01055 0.04788
O40 -0.10534 0.07388 -0.13324
O41 -0.00803 -0.00848 -0.00752
O42 -0.00190 0.01324 0.00146
V1 -0.29092 0.32283 -0.00211
V2 0.23128 0.28274 0.06406
V3 0.28713 -0.33084 0.00481
V4 -0.17322 -0.25752 -0.04176
V5 -0.29777 0.34477 -0.06456
V6 0.16080 0.25592 0.01047
V7 0.27433 -0.33084 0.04154
V8 0.01401 -0.00799 -0.00789
V9 -0.01190 0.00900 0.00288
V10 -0.25998 0.33179 -0.04698
V11 0.28995 -0.33186 0.05877
V12 -0.11453 -0.26923 -0.09387
Nb1 -0.07971 0.02918 -0.07368
Nb2 0.05744 -0.01984 0.07459
Nb3 -0.19995 -0.30484 -0.05366
Nb4 0.10423 0.29120 0.10971
Sn1 0.00549 0.00282 -0.00344
Sn2 0.00252 -0.01074 -0.00814

strain xx -1%
b1 4×3×3 -0.30232264 227.84874901 227.54642637
b2 4×3×3 -0.36066957 240.85602992 240.49536035
b3 4×3×3 0.54067882 243.41736910 243.95804791
stress -3.5183 -1.1537 -1.1907 0.1624 -0.1459 0.0381
O1 0.03430 0.06718 -0.01531
O2 0.35680 0.15090 0.04808
O3 -0.03284 -0.07272 0.01218
O4 -0.35316 -0.14573 -0.04450
O5 -0.27743 0.14452 0.01322
O6 -0.03753 0.01462 0.02840
O7 0.26833 -0.14468 -0.01318
O8 0.05278 -0.01381 -0.02575
O9 -0.26218 0.05286 -0.06012
O10 -0.11994 0.07497 -0.14170
O11 0.16629 -0.02680 -0.01142
O12 0.10141 -0.06261 0.12270
O13 0.00061 -0.00616 -0.00802
O14 0.00222 -0.00507 -0.00531
O15 0.03592 0.07670 -0.01279
O16 0.34008 0.14317 0.05524
O17 -0.03618 -0.06811 0.01883
O18 -0.37169 -0.13729 -0.06255
O19 -0.24999 0.14669 -0.03747
O20 -0.03754 0.00542 0.00825
O21 0.24074 -0.14314 0.01299
O22 0.03485 -0.02521 -0.04537
O23 -0.16543 0.02445 0.02149
O24 -0.09948 0.07433 -0.13352
O25 0.25875 -0.04897 0.07706
O26 0.10246 -0.06877 0.13895
O27 -0.00503 -0.00501 0.00009
O28 -0.00529 0.01777 0.00765
O29 0.01516 0.02005 -0.02008
O30 0.43303 0.18262 0.05950
O31 -0.01595 -0.01730 0.02015
O32 -0.39946 -0.18869 -0.04979
O33 -0.30655 0.16488 -0.02418
O34 -0.13760 0.05161 0.14987
O35 0.32349 -0.16333 0.03589
O36 0.13368 -0.03739 -0.13288
O37 -0.12620 0.01674 0.02076
O38 -0.09118 0.05837 -0.13204
O39 0.10926 -0.01506 -0.03991
O40 0.10519 -0.07674 0.13749
O41 0.01056 0.01034 0.00869
O42 0.00261 -0.01226 0.00065
V1 0.32497 -0.34741 0.00958
V2 -0.25566 -0.30205 -0.07259
V3 -0.32010 0.35833 -0.01328
V4 0.19587 0.27349 0.04518
V5 0.32729 -0.37267 0.07661
V6 -0.17863 -0.27297 -0.01126
V7 -0.30583 0.35339 -0.05260
V8 -0.01615 0.00783 0.00882
V9 0.01028 -0.01030 -0.00466
V10 0.28571 -0.35475 0.05562
V11 -0.31695 0.35525 -0.07082
V12 0.13212 0.28606 0.09631
Nb1 0.08467 -0.03213 0.07471
Nb2 -0.06000 0.01948 -0.07827
Nb3 0.22345 0.32619 0.06003
Nb4 -0.12047 -0.30968 -0.11722
Sn1 -0.00524 -0.00079 0.00275
Sn2 -0.00320 0.00936 0.00888

strain yy +1%
b1 4×3×3 -0.30199936 227.84874901 227.54674965
b2 4×3×3 -0.36123048 240.85602992 240.49479943
b3 4×3×3 0.54036735 243.41736910 243.95773645
stress 1.0837 3.4679 0.7742 0.2800 -0.0963 0.2867
O1 -0.09053 0.10595 0.20651
O2 -0.11893 0.08405 -0.05007
O3 0.07745 -0.00409 -0.21532
O4 0.10252 -0.10427 0.05111
O5 0.05072 -0.02173 0.00750
O6 -0.01908 0.03133 0.02734
O7 -0.04543 0.01843 -0.00841
O8 0.01106 -0.03130 -0.02952
O9 0.03190 -0.00610 -0.00841
O10 0.02987 -0.04549 0.00417
O11 -0.01433 -0.00357 0.03016
O12 -0.02186 0.04380 0.01268
O13 0.00712 0.01184 0.00700
O14 -0.00239 -0.03560 0.01496
O15 -0.09003 -0.00131 0.20833
O16 -0.11539 0.12969 -0.07412
O17 0.09169 -0.11318 -0.20920
O18 0.10431 -0.12251 0.05978
O19 0.04892 -0.02558 0.02153
O20 -0.01296 0.03141 0.03222
O21 -0.06162 0.04377 -0.01790
O22 0.00467 -0.02309 0.00145
O23 0.01512 0.00438 -0.02874
O24 0.03821 -0.03941 -0.00111
O25 -0.03216 0.00979 0.01171
O26 -0.02677 0.03871 0.00117
O27 -0.00839 -0.00737 0.00471
O28 0.00463 0.01828 -0.01780
O29 -0.05119 0.31304 0.24007
O30 -0.14062 0.03960 -0.04771
O31 0.07051 -0.29843 -0.23929
O32 0.16586 -0.03202 0.05532
O33 0.10602 -0.06045 0.02189
O34 0.02092 0.00918 -0.03142
O35 -0.09381 0.04559 -0.02031
O36 -0.00786 -0.00730 0.01565
O37 0.00819 0.01398 -0.04886
O38 0.02502 -0.04032 -0.00737
O39 -0.00148 -0.02031 0.04654
O40 -0.04173 0.04232 -0.00846
O41 0.00143 -0.00278 -0.01296
O42 -0.00434 0.05111 -0.00006
V1 0.06449 -0.23219 -0.24261
V2 0.22174 -0.36428 -0.03352
V3 -0.06224 0.21266 0.21994
V4 -0.21468 0.37404 0.03828
V5 0.06654 -0.18441 -0.22184
V6 0.21223 -0.31703 -0.03623
V7 -0.04542 0.22230 0.24761
V8 0.00172 0.00090 0.00198
V9 -0.00244 0.01451 -0.00675
V10 0.03070 -0.26490 -0.28360
V11 -0.06743 0.24288 0.27725
V12 -0.19526 0.28113 0.01122
Nb1 0.00097 -0.05768 0.01038
Nb2 -0.00640 0.05615 -0.01297
Nb3 -0.22196 0.32144 0.04317
Nb4 0.20020 -0.33731 -0.02404
Sn1 0.00508 0.01204 0.00010
Sn2 -0.00306 -0.02034 0.00692

strain yy -1%
b1 4×3×3 -0.30225537 227.84874901 227.54649364
b2 4×3×3 -0.36031248 240.85602992 240.49571744
b3 4×3×3 0.54091407 243.41736910 243.95828316
stress -1.1495 -3.7231 -0.8269 -0.3023 0.1039 -0.3083
O1 0.10301 -0.10353 -0.22701
O2 0.11677 -0.10582 0.05351
O3 -0.08760 -0.00905 0.23668
O4 -0.09833 0.12567 -0.05433
O5 -0.05339 0.01993 -0.00779
O6 0.01718 -0.03101 -0.02301
O7 0.04717 -0.01728 0.01058
O8 -0.01184 0.03229 0.03154
O9 -0.03207 0.00686 0.00802
O10 -0.02990 0.04447 -0.00635
O11 0.01483 0.00218 -0.02918
O12 0.02359 -0.04418 -0.01114
O13 -0.00802 -0.01451 -0.00592
O14 0.00163 0.03942 -0.01865
O15 0.10196 0.01536 -0.22781
O16 0.11175 -0.15235 0.07887
O17 -0.10320 0.11514 0.22987
O18 -0.10258 0.14428 -0.06456
O19 -0.05107 0.02493 -0.02312
O20 0.01307 -0.03256 -0.03247
O21 0.06489 -0.04261 0.01912
O22 -0.00382 0.02350 -0.00313
O23 -0.01490 -0.00371 0.03002
O24 -0.03978 0.03984 -0.00014
O25 0.03249 -0.01058 -0.01300
O26 0.02729 -0.03713 0.00128
O27 0.00811 0.00736 -0.00707
O28 -0.00508 -0.01954 0.02062
O29 0.05685 -0.32553 -0.26000
O30 0.13880 -0.05651 0.05072
O31 -0.07798 0.31058 0.26004
O32 -0.16595 0.05140 -0.05893
O33 -0.11118 0.06119 -0.02338
O34 -0.02146 -0.01009 0.03281
O35 0.09806 -0.04446 0.02212
O36 0.00726 0.00848 -0.01629
O37 -0.00707 -0.01314 0.05020
O38 -0.02645 0.04016 0.00665
O39 0.00114 0.01982 -0.04682
O40 0.04291 -0.04243 0.00949
O41 0.00030 0.00382 0.01433
O42 0.00561 -0.05615 0.00226
V1 -0.06835 0.25563 0.26427
V2 -0.23011 0.41045 0.03655
V3 0.06705 -0.23199 -0.23871
V4 0.22968 -0.42346 -0.04300
V5 -0.07358 0.20238 0.23946
V6 -0.22531 0.36375 0.04119
V7 0.04766 -0.24805 -0.27021
V8 -0.00309 -0.00070 -0.00082
V9 0.00093 -0.01785 0.00669
V10 -0.03235 0.28904 0.30387
V11 0.07339 -0.26427 -0.29972
V12 0.20448 -0.32218 -0.01839
Nb1 -0.00170 0.06426 -0.01658
Nb2 0.00649 -0.06605 0.01528
Nb3 0.23295 -0.36686 -0.04974
Nb4 -0.20888 0.38222 0.03021
Sn1 -0.00513 -0.01128 -0.00114
Sn2 0.00284 0.02045 -0.00785

strain zz +1%
b1 4×3×3 -0.30217018 227.84874901 227.54657883
b2 4×3×3 -0.36049362 240.85602992 240.49553630
b3 4×3×3 0.54057877 243.41736910 243.95794787
stress 1.1133 0.7784 3.6353 0.0366 0.0683 -0.2603
O1 -0.01447 0.12270 0.11479
O2 -0.00319 0.01472 -0.02819
O3 0.01298 -0.10412 -0.11952
O4 0.00810 -0.01358 0.02643
O5 0.03056 -0.01687 -0.03144
O6 0.06581 -0.01064 -0.02001
O7 -0.03166 0.01926 0.03254
O8 -0.09793 0.00221 -0.00088
O9 0.06731 0.02502 -0.23773
O10 0.21458 -0.15429 0.25950
O11 0.00779 -0.05405 0.39967
O12 -0.18577 0.14460 -0.11280
O13 -0.00697 -0.00445 0.00807
O14 -0.00407 0.03317 0.00766
O15 -0.01737 0.10731 0.12126
O16 -0.02887 0.01285 -0.03254
O17 0.01297 -0.13055 -0.11366
O18 0.00630 -0.01902 0.02927
O19 0.03263 -0.01874 -0.00702
O20 0.07445 0.00861 0.01849
O21 -0.02594 0.01542 0.01373
O22 -0.08089 0.01909 0.04073
O23 -0.01241 0.06194 -0.38656
O24 0.21360 -0.15620 0.09828
O25 -0.08345 -0.02853 0.23547
O26 -0.20777 0.15693 -0.29869
O27 -0.00657 -0.00314 0.00090
O28 -0.00105 -0.02842 -0.00531
O29 -0.01611 0.15854 0.13181
O30 -0.02484 0.00489 -0.02722
O31 0.02363 -0.15640 -0.13523
O32 0.03614 0.00089 0.02891
O33 0.01908 -0.01358 -0.01161
O34 0.17720 -0.04449 -0.16590
O35 -0.02208 0.01036 0.00694
O36 -0.16737 0.04024 0.19291
O37 -0.01333 0.09152 -0.49117
O38 0.19009 -0.15124 0.14832
O39 0.05390 -0.09420 0.48075
O40 -0.21786 0.16364 -0.08931
O41 0.01100 0.00515 -0.00940
O42 0.00503 -0.00597 -0.00150
V1 0.13686 -0.15954 0.37056
V2 -0.34437 0.18758 -0.12281
V3 -0.12913 0.17170 -0.42236
V4 0.38602 -0.21518 0.16633
V5 0.08665 -0.17436 0.43791
V6 -0.38770 0.21117 -0.13194
V7 -0.12864 0.15567 -0.37224
V8 0.00753 -0.00567 -0.01889
V9 0.00462 -0.00552 0.00614
V10 0.10169 -0.17539 0.22291
V11 -0.08953 0.18832 -0.24357
V12 0.37764 -0.18065 0.05110
Nb1 -0.02192 0.01491 -0.00481
Nb2 0.03263 -0.02016 -0.01097
Nb3 0.37613 -0.20199 0.09376
Nb4 -0.39689 0.19073 -0.08200
Sn1 -0.00898 -0.00124 -0.00087
Sn2 0.00417 0.00899 -0.00897

strain zz -1%
b1 4×3×3 -0.30209251 227.84874901 227.54665650
b2 4×3×3 -0.36104723 240.85602992 240.49498269
b3 4×3×3 0.54070230 243.41736910 243.95807140
stress -1.2016 -0.8229 -3.8875 -0.0409 -0.0732 0.2927
O1 0.01560 -0.12875 -0.11680
O2 0.00285 -0.01511 0.02806
O3 -0.01329 0.10894 0.12146
O4 -0.00791 0.01251 -0.02589
O5 -0.03229 0.01697 0.03300
O6 -0.06815 0.01046 0.01788
O7 0.03298 -0.02043 -0.03217
O8 0.09965 0.00120 0.01427
O9 -0.06410 -0.03013 0.26842
O10 -0.23082 0.16799 -0.26893
O11 -0.01300 0.05997 -0.43745
O12 0.20276 -0.16033 0.10967
O13 0.00721 0.00292 -0.00698
O14 0.00328 -0.03345 -0.00925
O15 0.01862 -0.11137 -0.12230
O16 0.02877 -0.01141 0.03109
O17 -0.01329 0.13898 0.11516
O18 -0.00768 0.01827 -0.02912
O19 -0.03472 0.02032 0.00723
O20 -0.07595 -0.01301 -0.02856
O21 0.02777 -0.01509 -0.01437
O22 0.08353 -0.01872 -0.03829
O23 0.01891 -0.06923 0.42462
O24 -0.23281 0.17326 -0.09419
O25 0.08305 0.03404 -0.26903
O26 0.22522 -0.17201 0.31362
O27 0.00619 0.00310 -0.00303
O28 0.00124 0.02872 0.00570
O29 0.01633 -0.16552 -0.13295
O30 0.02577 -0.00464 0.02687
O31 -0.02451 0.16502 0.13796
O32 -0.03713 -0.00053 -0.02789
O33 -0.01622 0.01411 0.01275
O34 -0.18591 0.04482 0.16665
O35 0.01976 -0.00970 -0.00766
O36 0.17533 -0.04018 -0.19576
O37 0.01774 -0.10081 0.53649
O38 -0.20761 0.16741 -0.14826
O39 -0.06215 0.10360 -0.52142
O40 0.23619 -0.18042 0.08315
O41 -0.01007 -0.00497 0.01038
O42 -0.00446 0.00615 0.00349
V1 -0.14682 0.17207 -0.40780
V2 0.37279 -0.20294 0.13330
V3 0.13981 -0.18446 0.46398
V4 -0.41349 0.23062 -0.18148
V5 -0.09374 0.18713 -0.48440
V6 0.41663 -0.22749 0.14235
V7 0.13736 -0.16933 0.41044
V8 -0.00896 0.00543 0.02071
V9 -0.00779 0.00550 -0.00871
V10 -0.11051 0.18663 -0.25512
V11 0.09785 -0.19988 0.27522
V12 -0.40673 0.19573 -0.06145
Nb1 0.02134 -0.01725 -0.00474
Nb2 -0.03494 0.02153 0.01897
Nb3 -0.40468 0.21906 -0.10176
Nb4 0.42953 -0.20687 0.09199
Sn1 0.01022 0.00271 -0.00015
Sn2 -0.00456 -0.01117 0.01105

strain yz +2%
b1 4×3×3 -0.30211734 227.84874901 227.54663167
b2 4×3×3 -0.36116054 240.85602992 240.49486937
b3 4×3×3 0.54105033 243.41736910 243.95841942
stress -0.3352 0.5642 0.0453 1.3616 -0.5092 -0.1529
O1 -0.00467 0.29037 0.12569
O2 0.02601 -0.00821 0.01059
O3 0.00908 -0.26819 -0.11261
O4 -0.01695 0.02025 -0.01324
O5 0.01862 0.01495 -0.00769
O6 0.02163 0.01868 -0.03702
O7 -0.00779 -0.01234 0.01101
O8 -0.03067 -0.03044 0.00936
O9 -0.11764 0.01874 -0.03690
O10 -0.09589 0.11266 -0.21733
O11 0.05697 0.01428 -0.02995
O12 0.06884 -0.06143 0.23914
O13 0.00684 0.00638 -0.00633
O14 -0.01899 0.05550 -0.01176
O15 -0.02039 0.26143 0.10149
O16 0.01532 -0.05681 0.03817
O17 0.00274 -0.28853 -0.11822
O18 -0.03193 0.02169 -0.02377
O19 -0.01963 0.02896 -0.01291
O20 0.02004 0.03582 0.01040
O21 0.00287 -0.03347 0.00691
O22 -0.03744 -0.02015 0.06200
O23 -0.05872 -0.01899 0.04466
O24 -0.06677 0.04296 -0.23629
O25 0.11976 -0.01453 0.03649
O26 0.08458 -0.10547 0.20806
O27 0.00368 0.00855 -0.00609
O28 0.01177 -0.03447 0.01254
O29 -0.02161 0.36480 0.20599
O30 0.02966 0.00622 -0.00477
O31 0.03776 -0.35605 -0.20221
O32 -0.03658 0.00223 0.00103
O33 -0.01989 0.03622 -0.00435
O34 0.06303 -0.01694 -0.10159
O35 0.00540 -0.03229 -0.00146
O36 -0.05670 0.02818 0.09222
O37 -0.04527 -0.03938 0.08439
O38 -0.06586 0.06197 -0.22936
O39 0.03507 0.04669 -0.09117
O40 0.07139 -0.05004 0.23883
O41 -0.00800 -0.01254 0.01549
O42 0.01094 -0.02785 -0.00145
V1 -0.16068 -0.41011 -0.21310
V2 -0.02137 -0.14033 0.32089
V3 0.15644 0.34835 0.24047
V4 0.02045 0.13815 -0.34650
V5 -0.08056 -0.36514 -0.23418
V6 -0.00001 -0.12070 0.38110
V7 0.12468 0.42454 0.18748
V8 0.00196 -0.01294 -0.00538
V9 0.01351 -0.01456 -0.00029
V10 -0.10162 -0.49798 -0.23597
V11 0.07775 0.48360 0.25628
V12 0.01411 0.12304 -0.34986
Nb1 0.05949 0.00755 0.06076
Nb2 -0.04582 -0.00664 -0.08306
Nb3 0.01465 0.16439 -0.39827
Nb4 -0.01547 -0.16277 0.36790
Sn1 -0.00524 -0.01087 0.01079
Sn2 0.00714 0.04299 -0.00703

strain yz -2%
b1 4×3×3 -0.30207003 227.84874901 227.54667898
b2 4×3×3 -0.36047614 240.85602992 240.49555378
b3 4×3×3 0.54023121 243.41736910 243.95760031
stress 0.2967 -0.6060 -0.1039 -1.3875 0.5177 0.1638
O1 0.00541 -0.31625 -0.14362
O2 -0.02461 0.00442 -0.01090
O3 -0.00887 0.29866 0.13086
O4 0.01712 -0.01912 0.01290
O5 -0.01919 -0.01704 0.00519
O6 -0.02242 -0.01722 0.03615
O7 0.01423 0.01295 -0.00660
O8 0.03063 0.03085 -0.00681
O9 0.10729 -0.01518 0.02690
O10 0.09234 -0.10769 0.22065
O11 -0.05695 -0.01538 0.02403
O12 -0.06070 0.05634 -0.23119
O13 -0.00619 -0.00770 0.00713
O14 0.01664 -0.05300 0.01156
O15 0.02190 -0.29150 -0.11923
O16 -0.01564 0.05478 -0.03741
O17 -0.00252 0.31605 0.13572
O18 0.02934 -0.01888 0.02393
O19 0.01148 -0.02959 0.00951
O20 -0.02008 -0.03655 -0.01277
O21 -0.00207 0.03613 -0.00464
O22 0.03686 0.01989 -0.05785
O23 0.05957 0.01897 -0.03572
O24 0.05878 -0.03854 0.23051
O25 -0.10926 0.01114 -0.02663
O26 -0.08095 0.10197 -0.21318
O27 -0.00952 -0.01323 0.00560
O28 -0.01088 0.03394 -0.01240
O29 0.01417 -0.42786 -0.22569
O30 -0.03068 -0.00437 0.00137
O31 -0.03324 0.42398 0.22556
O32 0.03576 -0.00383 0.00027
O33 0.01563 -0.03837 0.00245
O34 -0.05768 0.00827 0.07968
O35 -0.00333 0.03491 0.00392
O36 0.04778 -0.02102 -0.06904
O37 0.03052 0.05242 -0.10309
O38 0.05826 -0.05604 0.23416
O39 -0.01745 -0.05555 0.10790
O40 -0.06256 0.04436 -0.24072
O41 0.01383 0.01728 -0.01497
O42 -0.00971 0.02777 0.00261
V1 0.15878 0.43427 0.22474
V2 0.03241 0.13605 -0.32537
V3 -0.15498 -0.36495 -0.26479
V4 -0.02201 -0.14268 0.35109
V5 0.07793 0.38071 0.25911
V6 0.00516 0.12271 -0.38350
V7 -0.12347 -0.44939 -0.19985
V8 -0.00316 0.00820 0.00698
V9 -0.01207 0.01376 0.00169
V10 0.09853 0.53944 0.26236
V11 -0.07071 -0.52643 -0.28699
V12 -0.01937 -0.12049 0.33877
Nb1 -0.05035 -0.01513 -0.05512
Nb2 0.03656 0.01248 0.07465
Nb3 -0.02958 -0.15980 0.40106
Nb4 0.02440 0.16051 -0.36422
Sn1 0.00157 0.01471 -0.00732
Sn2 -0.00267 -0.04514 0.00064

strain xz +2%
b1 4×3×3 -0.30181669 227.84874901 227.54693232
b2 4×3×3 -0.36111600 240.85602992 240.49491391
b3 4×3×3 0.53991802 243.41736910 243.95728712
stress 0.2196 -0.2087 0.0663 -0.5182 2.1024 -0.1388
O1 0.03920 -0.05414 -0.05041
O2 -0.14536 -0.09310 -0.03858
O3 -0.03430 0.04942 0.04970
O4 0.12498 0.07936 0.03087
O5 0.03564 -0.01780 0.01280
O6 -0.05752 0.00506 0.06709
O7 -0.03524 0.02151 -0.01335
O8 0.08724 0.00369 -0.03831
O9 0.18775 -0.04165 0.05210
O10 0.17420 -0.11003 0.32171
O11 -0.05030 0.00143 0.08279
O12 -0.11424 0.07420 -0.31578
O13 0.01128 0.00315 -0.01194
O14 0.00500 -0.03914 0.00520
O15 0.04381 -0.05223 -0.05282
O16 -0.14334 -0.08687 -0.01606
O17 -0.04196 0.05975 0.05434
O18 0.16100 0.09802 0.03742
O19 0.12015 -0.05347 0.03710
O20 -0.06610 -0.01393 0.01653
O21 -0.08780 0.03766 -0.01599
O22 0.05282 -0.01019 -0.08641
O23 0.05691 0.00160 -0.07939
O24 0.08835 -0.07986 0.33824
O25 -0.18508 0.04833 -0.08444
O26 -0.15380 0.10009 -0.30706
O27 0.01090 0.00734 -0.01212
O28 -0.00143 0.00817 -0.01107
O29 0.04547 -0.08008 -0.05670
O30 -0.15350 -0.09671 -0.04045
O31 -0.04823 0.09613 0.06470
O32 0.14744 0.09362 0.02766
O33 0.14578 -0.03672 0.02958
O34 -0.22537 0.04711 0.25298
O35 -0.15366 0.04242 -0.03938
O36 0.22668 -0.04215 -0.26282
O37 0.00475 0.00591 -0.07664
O38 0.12413 -0.07974 0.34387
O39 0.01770 -0.02402 0.14417
O40 -0.11211 0.09026 -0.35880
O41 -0.02087 -0.01541 0.03050
O42 -0.00479 0.03603 0.00688
V1 -0.14387 -0.12124 0.33141
V2 0.26121 0.08462 -0.65262
V3 0.13138 0.12314 -0.31996
V4 -0.23430 -0.07865 0.63762
V5 -0.26106 -0.04006 0.20386
V6 0.17956 0.07680 -0.65242
V7 0.21914 0.08262 -0.31522
V8 0.00264 0.00216 0.02830
V9 -0.00639 0.00243 -0.00248
V10 -0.24137 -0.05003 0.27538
V11 0.26311 0.01678 -0.24773
V12 -0.27741 -0.06102 0.69263
Nb1 -0.17949 0.03452 -0.09582
Nb2 0.14259 -0.03762 0.10968
Nb3 -0.27070 -0.09211 0.72517
Nb4 0.34105 0.07824 -0.74309
Sn1 0.00189 0.00573 -0.00834
Sn2 -0.00415 -0.00931 -0.00409

strain xz -2%
b1 4×3×3 -0.30237174 227.84874901 227.54637727
b2 4×3×3 -0.36043260 240.85602992 240.49559732
b3 4×3×3 0.54139333 243.41736910 243.95876242
stress -0.2991 0.1897 -0.2121 0.5085 -2.0919 0.1719
O1 -0.04022 0.05314 0.04876
O2 0.15055 0.09413 0.03688
O3 0.03597 -0.04670 -0.04951
O4 -0.12815 -0.08142 -0.02995
O5 -0.03015 0.01676 -0.01194
O6 0.04830 -0.00359 -0.06320
O7 0.03138 -0.02160 0.01351
O8 -0.07034 -0.00625 0.03098
O9 -0.21823 0.04725 -0.06541
O10 -0.18909 0.11981 -0.33864
O11 0.07006 -0.00291 -0.07818
O12 0.12705 -0.08411 0.33615
O13 -0.01051 -0.00421 0.01274
O14 -0.00619 0.04181 -0.00566
O15 -0.04599 0.05023 0.05306
O16 0.14580 0.09005 0.01397
O17 0.04403 -0.05642 -0.05264
O18 -0.16912 -0.10157 -0.03629
O19 -0.12256 0.05573 -0.03707
O20 0.05162 0.01515 -0.01025
O21 0.08517 -0.03709 0.01590
O22 -0.04571 0.00863 0.08425
O23 -0.07677 -0.00108 0.07879
O24 -0.09998 0.09075 -0.35637
O25 0.21659 -0.05343 0.10205
O26 0.16538 -0.10664 0.32031
O27 -0.01337 -0.00883 0.01053
O28 0.00143 -0.00777 0.01166
O29 -0.05122 0.06470 0.05691
O30 0.16445 0.10808 0.03480
O31 0.05403 -0.07762 -0.06289
O32 -0.15712 -0.10583 -0.02385
O33 -0.14136 0.03533 -0.02776
O34 0.20406 -0.04337 -0.23777
O35 0.14654 -0.04074 0.03762
O36 -0.20973 0.03954 0.24891
O37 -0.02361 -0.00202 0.05933
O38 -0.13430 0.08807 -0.35607
O39 0.00326 0.02176 -0.13271
O40 0.12367 -0.10201 0.37225
O41 0.02290 0.01603 -0.02904
O42 0.00586 -0.03826 -0.00600
V1 0.14243 0.11888 -0.34013
V2 -0.23825 -0.10124 0.63780
V3 -0.13080 -0.11828 0.32358
V4 0.21357 0.08808 -0.62488
V5 0.26434 0.03324 -0.20452
V6 -0.15537 -0.08960 0.64593
V7 -0.22044 -0.08071 0.32234
V8 -0.00597 -0.00272 -0.02398
V9 0.00806 -0.00070 0.00533
V10 0.23976 0.05406 -0.28387
V11 -0.26026 -0.02214 0.25179
V12 0.24633 0.07889 -0.68311
Nb1 0.18213 -0.03905 0.10820
Nb2 -0.14305 0.03937 -0.12823
Nb3 0.24397 0.11313 -0.71272
Nb4 -0.30492 -0.09834 0.72731
Sn1 -0.00247 -0.00396 0.01044
Sn2 0.00656 0.00757 0.00057

strain xy +2%
b1 4×3×3 -0.30203537 227.84874901 227.54671364
b2 4×3×3 -0.36098741 240.85602992 240.49504251
b3 4×3×3 0.54055236 243.41736910 243.95792145
stress -0.1260 0.5621 -0.5701 -0.1536 -0.1591 2.0665
O1 -0.06013 -0.09831 0.03466
O2 -0.25997 -0.10860 -0.05379
O3 0.05719 0.12132 -0.03476
O4 0.24902 0.09102 0.05066
O5 -0.27867 0.12872 0.01937
O6 -0.01378 -0.01615 -0.00767
O7 0.27138 -0.12814 -0.01559
O8 0.03049 0.01804 0.00382
O9 -0.06709 0.04595 0.04285
O10 -0.10143 0.07981 -0.09067
O11 0.03071 -0.02884 -0.07829
O12 0.08495 -0.07154 0.04826
O13 0.00365 0.01518 0.01246
O14 -0.01842 0.00287 -0.01370
O15 -0.05668 -0.14495 0.02273
O16 -0.22020 -0.07742 -0.05575
O17 0.06495 0.10341 -0.04069
O18 0.24190 0.08595 0.06043
O19 -0.28478 0.13943 -0.02352
O20 -0.02860 -0.02114 -0.00909
O21 0.28538 -0.14434 0.00317
O22 0.02422 0.03092 0.00058
O23 -0.02911 0.02736 0.08186
O24 -0.08859 0.07588 -0.04894
O25 0.06048 -0.04861 -0.02738
O26 0.08858 -0.07300 0.08021
O27 -0.00084 -0.00257 0.00022
O28 0.02232 -0.00869 0.01082
O29 0.01448 -0.06382 0.02433
O30 -0.31088 -0.15561 -0.05668
O31 -0.01717 0.09875 -0.00340
O32 0.28732 0.14671 0.04810
O33 -0.29240 0.15776 0.00677
O34 -0.07792 -0.00801 0.04581
O35 0.29581 -0.14186 0.00104
O36 0.06937 -0.01069 -0.04270
O37 -0.02164 0.00458 0.06021
O38 -0.07456 0.07225 -0.03940
O39 0.01246 0.00606 -0.08987
O40 0.09231 -0.08018 0.04725
O41 -0.00834 -0.01181 -0.01589
O42 -0.00415 0.00301 0.00694
V1 0.62968 0.05962 -0.24713
V2 0.49813 0.32773 0.06518
V3 -0.63035 -0.06781 0.23726
V4 -0.47767 -0.32855 -0.08511
V5 0.67374 0.07709 -0.13978
V6 0.50551 0.30516 0.09172
V7 -0.64974 -0.03375 0.22136
V8 -0.01771 0.01777 0.00681
V9 0.00720 0.01189 -0.00589
V10 0.63571 0.06813 -0.20598
V11 -0.64151 -0.13309 0.14653
V12 -0.48951 -0.30862 -0.04930
Nb1 0.04477 -0.04131 0.04333
Nb2 -0.01662 0.02105 -0.03665
Nb3 -0.54920 -0.31406 -0.08067
Nb4 0.51293 0.32476 0.06574
Sn1 0.00461 0.01406 0.00618
Sn2 -0.01160 -0.01085 0.00169

strain xy -2%
b1 4×3×3 -0.30224398 227.84874901 227.54650503
b2 4×3×3 -0.36057849 240.85602992 240.49545143
b3 4×3×3 0.54073532 243.41736910 243.95810441
stress -0.0146 -0.6264 0.5344 0.1681 0.1525 -2.1030
O1 0.06748 0.10772 -0.03778
O2 0.28664 0.11160 0.05992
O3 -0.05998 -0.12330 0.03828
O4 -0.27531 -0.09638 -0.05615
O5 0.26150 -0.12436 -0.01845
O6 0.01308 0.01958 0.01096
O7 -0.24838 0.11995 0.01709
O8 -0.03402 -0.01801 0.00014
O9 0.05663 -0.04250 -0.05335
O10 0.10022 -0.07928 0.07137
O11 -0.02641 0.02762 0.08037
O12 -0.08273 0.06971 -0.03716
O13 -0.00497 -0.01847 -0.01260
O14 0.01800 -0.00492 0.01164
O15 0.06028 0.14791 -0.02536
O16 0.24694 0.08482 0.06218
O17 -0.07202 -0.11118 0.04400
O18 -0.26721 -0.08650 -0.06721
O19 0.26108 -0.13026 0.01943
O20 0.03129 0.02102 0.00643
O21 -0.26561 0.13870 -0.00173
O22 -0.02436 -0.03401 -0.00103
O23 0.02534 -0.02709 -0.08147
O24 0.08709 -0.07467 0.03867
O25 -0.05002 0.04569 0.03603
O26 -0.08801 0.07311 -0.06147
O27 -0.00469 -0.00254 -0.00091
O28 -0.02242 0.00718 -0.01078
O29 -0.01625 0.03822 -0.02854
O30 0.33890 0.15998 0.06449
O31 0.01799 -0.07033 0.00953
O32 -0.31862 -0.15486 -0.05525
O33 0.28847 -0.15394 -0.00491
O34 0.08349 0.00640 -0.05701
O35 -0.29360 0.14121 -0.00199
O36 -0.07781 0.01213 0.05533
O37 0.00279 0.00442 -0.08188
O38 0.07371 -0.07159 0.03371
O39 0.00846 -0.01432 0.11176
O40 -0.09046 0.07921 -0.03982
O41 0.01751 0.01936 0.01667
O42 0.00454 0.00081 -0.00429
V1 -0.63110 -0.08481 0.26208
V2 -0.52285 -0.34535 -0.06761
V3 0.63068 0.10240 -0.26504
V4 0.50053 0.34245 0.07924
V5 -0.67689 -0.11519 0.16972
V6 -0.52837 -0.32607 -0.08541
V7 0.64873 0.05894 -0.23935
V8 0.01711 -0.02071 -0.00579
V9 -0.00982 -0.01310 0.00360
V10 -0.64456 -0.08644 0.22962
V11 0.65386 0.15187 -0.17190
V12 0.51428 0.32726 0.04050
Nb1 -0.04138 0.03199 -0.04350
Nb2 0.01387 -0.01221 0.03332
Nb3 0.57719 0.33819 0.08101
Nb4 -0.53542 -0.34258 -0.06034
Sn1 -0.00763 -0.01034 -0.00587
Sn2 0.01319 0.00582 -0.00311
```

A change of one cycle is a polarisation of one electron's charge times that vector over the volume. For the strain yy the phases change by 0.00026, -0.00092, -0.00055 over 2%. Multiplying by the unstrained vectors, dividing by 821.79 Å³ and by the strain, and taking 1 e/Å² as 16.022 C/m² gives -0.003, -0.008, -0.005 C/m² along x, y and z. Here and below a 3×6 matrix has the polarisation along x, y and z as rows and the strains xx, yy, zz, yz, xz and xy as columns. With the atoms held, and averaged over the symmetry, the piezoelectric tensor e in C/m² is:

```
 0.002  -0.003   0.001   0.000  -0.002   0.000
-0.002  -0.008   0.005  -0.003  -0.002  -0.002
-0.001  -0.005  -0.001   0.004  -0.007  -0.001
```

Real atoms don't stay put. The strain's forces on them, Λ, shift them by Φ⁻¹Λ, where Φ is the force constants, and the Born charges turn those shifts into a polarisation. The shifts, in Å for a strain of 1, are the following for one atom of each site, along x, y and z:

| Site | xx | yy | zz | yz | xz | xy |
| --- | --- | --- | --- | --- | --- | --- |
| O1 | 0.06 -0.20 1.33 | -0.96 -0.50 0.68 | 1.63 -0.04 2.73 | -0.38 0.34 -1.28 | -0.41 0.19 0.41 | 0.95 -0.63 0.98 |
| O2 | -1.68 0.39 0.43 | -0.41 0.79 -2.21 | -1.10 0.25 -2.14 | 0.32 -0.28 0.52 | -0.29 -0.05 -1.77 | 0.13 0.27 0.86 |
| O3 | -0.20 -0.07 -0.28 | 0.43 0.81 -0.63 | -1.01 0.57 -3.42 | 0.61 -0.16 1.26 | 0.56 -0.44 -0.18 | -0.96 0.59 -0.78 |
| O4 | 1.28 -0.39 0.13 | -0.02 -0.60 2.47 | 1.34 -0.15 2.18 | -0.28 0.41 -0.57 | 0.54 0.06 1.62 | -0.04 -0.19 -1.01 |
| O5 | -0.30 -0.99 -1.19 | 0.26 -0.49 -0.60 | 0.21 -0.64 -0.53 | 0.21 0.03 -1.32 | -0.38 0.14 2.38 | 0.27 0.02 -0.96 |
| O6 | 0.14 -0.41 0.40 | 0.98 0.11 0.38 | 0.21 0.88 -0.07 | 0.24 0.08 0.34 | 0.56 0.14 -0.13 | 0.16 0.06 -0.05 |
| O7 | -0.10 0.50 2.27 | -0.68 0.53 1.36 | -0.19 0.55 0.67 | -0.34 0.04 1.44 | 0.86 0.11 -2.87 | -0.39 0.03 0.86 |
| O8 | -0.21 -0.66 0.44 | -1.11 -0.56 -0.16 | -1.36 -0.55 -1.67 | -0.18 0.07 -0.48 | -0.21 -0.36 0.60 | -0.10 -0.09 0.29 |
| O9 | 1.97 0.93 -0.09 | 0.74 -0.47 -0.41 | 1.16 2.40 -0.47 | -0.15 -0.88 -0.46 | 0.39 -0.64 0.67 | 0.10 1.73 0.19 |
| O10 | 1.79 -0.37 -1.54 | -0.68 -2.12 -0.12 | -1.54 -1.95 1.12 | 0.76 0.52 -0.16 | -1.07 -0.77 -0.15 | 1.04 0.96 -0.15 |
| O11 | -1.23 -1.25 0.43 | -0.40 0.70 0.80 | -1.06 -1.66 0.19 | 0.30 1.30 0.63 | -0.15 0.42 -0.30 | -0.11 -1.63 0.00 |
| O12 | -0.98 0.18 -0.19 | 0.53 2.48 -0.43 | 0.77 2.10 1.03 | -0.82 -0.44 0.37 | 1.49 1.00 -0.30 | -1.04 -1.20 0.15 |
| O13 | 0.21 0.09 0.01 | -0.15 0.21 0.27 | 0.03 -0.07 -0.55 | 0.04 0.01 -0.13 | -0.02 0.08 0.25 | 0.02 0.07 0.09 |
| O14 | 0.23 -0.66 -0.46 | -0.02 -0.69 0.10 | 0.41 0.93 0.48 | -0.20 -0.18 -0.39 | 0.49 0.23 0.40 | -0.90 -0.11 -0.37 |
| O15 | -0.60 0.51 0.21 | -0.82 -0.61 0.57 | 0.37 0.09 3.55 | -0.91 0.38 -1.23 | -0.43 0.17 0.13 | 1.00 -0.67 0.70 |
| O16 | -0.92 0.24 -0.02 | -0.39 0.77 -2.21 | -1.74 0.59 -2.58 | 0.72 -0.78 1.51 | -0.75 0.48 -2.15 | 0.66 -0.10 1.09 |
| O17 | 0.16 0.12 -1.59 | 0.72 0.64 -0.94 | -1.21 0.09 -2.79 | 1.07 -0.70 0.97 | -0.40 0.06 -0.09 | -0.74 0.57 -0.82 |
| O18 | 1.62 -0.59 -0.23 | 0.63 -1.00 2.14 | 0.93 0.31 2.89 | -0.23 0.02 -0.85 | 0.07 0.63 1.66 | -0.48 -0.42 -0.76 |
| O19 | -0.64 -0.46 0.27 | 0.31 -0.67 0.04 | -0.41 -0.55 1.69 | 0.14 0.17 -0.26 | -0.43 0.17 1.52 | 0.46 0.01 -1.04 |
| O20 | -0.32 0.97 -0.86 | 1.35 0.72 0.16 | 0.60 1.26 1.00 | 0.25 0.18 0.23 | 0.16 0.10 -0.21 | -0.23 0.04 -0.38 |
| O21 | 0.49 0.95 0.31 | 0.06 1.48 -0.38 | -0.28 0.78 -0.31 | -0.14 -0.96 0.65 | 0.13 0.49 -1.46 | -0.32 -0.43 1.19 |
| O22 | -0.10 0.22 -0.41 | -1.01 -0.13 -0.39 | 0.07 -1.51 0.17 | -0.34 -0.41 -0.63 | -1.02 0.03 0.31 | 0.04 0.27 0.24 |
| O23 | 0.70 1.25 -0.43 | 0.23 -0.57 -1.02 | 0.66 1.94 0.13 | -0.40 -1.74 -0.70 | 0.19 -0.17 0.30 | 0.05 1.65 0.24 |
| O24 | 1.76 -0.41 0.74 | 0.16 -2.56 0.69 | -0.65 -1.41 -1.14 | 1.41 -0.28 0.19 | -2.38 -0.56 -0.34 | 1.22 1.25 -0.01 |
| O25 | -2.25 -0.41 -0.25 | -1.01 0.57 0.54 | -0.73 -1.82 -0.34 | 0.16 1.32 0.33 | -0.59 0.27 -0.50 | -0.16 -1.79 -0.10 |
| O26 | -1.42 0.01 1.09 | 0.92 1.74 0.16 | 2.30 1.99 -1.83 | -0.60 -0.31 -0.11 | 0.60 0.37 0.51 | -1.19 -0.77 -0.03 |
| O27 | -0.33 -0.05 0.30 | -0.21 0.00 0.34 | -0.14 0.21 0.21 | -0.09 0.20 -0.04 | 0.27 -0.13 -0.12 | -0.01 -0.08 -0.32 |
| O28 | 0.25 -0.18 -0.18 | 0.26 0.17 -0.14 | -0.67 -0.62 -0.35 | 0.15 0.23 0.37 | -0.32 -0.30 -0.48 | 0.62 0.03 0.23 |
| O29 | 0.50 0.02 1.10 | -0.35 -0.07 1.00 | 0.59 -0.30 3.66 | -1.07 0.59 -0.65 | 0.51 0.02 0.06 | 1.48 -0.40 0.83 |
| O30 | -1.89 0.25 0.62 | -0.69 0.56 -1.79 | -1.85 0.32 -3.08 | 0.31 -0.06 0.52 | 0.03 -0.61 -1.82 | 0.48 0.00 0.71 |
| O31 | -0.27 0.00 -0.90 | 0.81 -0.08 -0.91 | 0.14 -0.44 -3.91 | 0.75 -0.58 0.95 | 0.18 -0.05 -0.25 | -1.47 0.65 -0.88 |
| O32 | 1.41 0.02 -0.92 | 0.86 -0.55 1.53 | 2.16 -1.35 2.92 | -0.72 0.88 -1.07 | 0.27 -0.59 2.61 | -0.80 0.19 -1.11 |
| O33 | 0.90 -0.59 -0.40 | 0.22 -1.10 0.74 | -0.71 -0.97 0.78 | 0.03 0.84 -0.57 | 0.21 -0.44 1.68 | 0.23 0.27 -1.10 |
| O34 | 1.76 -0.85 0.92 | 1.92 -0.20 0.60 | -0.19 1.84 -0.57 | 0.20 -0.23 0.57 | 0.27 -0.34 -0.33 | -0.18 0.09 -0.49 |
| O35 | -0.57 1.29 -0.68 | -0.32 0.50 -0.88 | 1.00 -0.06 -1.90 | -0.02 -0.33 0.16 | -0.19 -0.27 -1.54 | -0.31 -0.04 1.07 |
| O36 | -1.16 0.47 -0.40 | -2.00 0.21 -0.55 | 0.57 -1.98 1.23 | -0.11 0.27 -0.06 | 0.10 0.41 -0.23 | 0.42 -0.22 0.43 |
| O37 | 2.40 1.23 -1.23 | 1.27 -0.22 -1.44 | 0.55 1.76 0.66 | -0.32 -2.19 -0.43 | 0.18 -0.15 0.22 | 0.26 1.41 0.14 |
| O38 | 0.85 -0.23 0.09 | -0.72 -2.18 0.15 | -1.87 -2.21 -0.03 | 0.61 0.18 -0.13 | -1.07 -0.47 0.05 | 1.08 0.83 0.08 |
| O39 | -1.12 -1.38 1.42 | -0.74 -0.01 1.49 | -0.32 -2.50 -0.18 | 0.40 2.02 0.67 | -0.14 0.37 -0.35 | -0.04 -1.13 -0.39 |
| O40 | -1.84 0.24 0.17 | -0.10 2.52 -0.27 | 0.85 1.87 0.73 | -1.41 0.52 -0.22 | 2.47 0.31 0.18 | -1.30 -1.23 -0.07 |
| O41 | -0.04 0.04 -0.59 | 0.25 -0.19 -0.64 | -0.21 0.07 0.28 | -0.04 -0.26 0.20 | -0.10 -0.01 -0.10 | -0.07 0.17 0.29 |
| O42 | -0.16 0.44 0.60 | -0.18 0.34 0.11 | 0.27 -0.18 -0.17 | 0.05 0.05 0.10 | -0.05 0.08 0.09 | 0.12 -0.03 0.12 |
| V1 | -0.71 0.80 -0.09 | 0.07 -0.80 -1.12 | 0.53 0.36 1.22 | -0.16 -0.61 -0.90 | -0.16 0.03 0.88 | 0.77 0.07 -0.26 |
| V2 | -0.25 -0.05 0.47 | 0.29 -1.01 -0.07 | -1.98 -0.39 -0.66 | 0.24 0.09 0.51 | -0.02 -0.26 -1.13 | 1.03 0.40 0.22 |
| V3 | 0.38 -1.07 1.12 | -0.55 0.61 1.56 | -0.40 -0.29 -1.16 | 0.12 0.83 0.87 | 0.46 -0.07 -0.93 | -0.87 0.01 0.11 |
| V4 | 0.15 -0.69 -0.20 | -0.26 0.49 0.31 | 1.44 0.64 -0.10 | -0.24 -0.06 -0.65 | 0.08 0.19 1.26 | -1.21 -0.52 -0.20 |
| V5 | -0.66 1.28 -0.77 | 0.53 -0.46 -1.36 | 0.05 0.49 1.99 | -0.18 -0.79 -0.53 | -0.42 0.07 0.50 | 0.89 0.01 -0.18 |
| V6 | -0.20 0.49 0.06 | 0.53 -0.65 -0.27 | -1.40 -0.02 0.08 | 0.22 0.00 0.41 | -0.15 -0.01 -0.96 | 0.89 0.44 0.04 |
| V7 | 0.66 -0.92 -0.07 | -0.09 0.92 0.85 | -0.70 -0.32 -1.09 | 0.30 0.18 0.71 | -0.03 0.30 -0.70 | -0.70 -0.11 0.42 |
| V8 | 0.54 -0.11 0.13 | 0.19 -0.05 0.04 | 0.26 -0.29 0.15 | 0.00 -0.06 0.21 | 0.10 0.02 -0.25 | 0.02 0.12 -0.06 |
| V9 | -0.19 0.10 -0.40 | -0.02 0.05 -0.05 | 0.37 -0.51 -0.04 | 0.03 0.27 -0.22 | -0.07 -0.42 0.25 | -0.07 0.11 -0.12 |
| V10 | 0.03 0.88 -0.11 | 0.31 -0.46 -0.39 | 0.36 0.48 1.27 | -0.35 -0.18 -0.57 | 0.10 -0.35 0.85 | 0.76 0.22 -0.23 |
| V11 | 0.04 -0.51 -0.27 | -0.43 0.23 0.46 | 0.26 -0.88 -2.14 | 0.20 0.42 0.45 | 0.10 0.08 -0.67 | -0.80 -0.08 0.27 |
| V12 | -0.27 0.11 -0.33 | -1.00 1.17 0.04 | 1.64 -0.25 0.89 | -0.20 0.13 -0.29 | 0.33 0.18 0.75 | -0.69 -0.51 -0.06 |
| Nb1 | -0.05 -0.09 -0.16 | 0.22 -0.26 0.14 | 0.29 0.38 -0.02 | 0.09 0.06 0.00 | -0.13 -0.07 0.02 | 0.08 0.03 0.10 |
| Nb2 | -0.36 0.32 -0.28 | -0.26 0.34 -0.34 | -0.25 -0.04 -0.24 | -0.10 -0.06 -0.26 | -0.06 0.06 0.30 | 0.04 -0.03 -0.05 |
| Nb3 | 0.07 -0.25 -0.72 | -0.40 1.29 -0.32 | 2.01 -0.55 0.50 | -0.44 0.53 -1.24 | -0.01 -0.48 1.95 | -1.21 -0.52 -0.20 |
| Nb4 | 0.79 -0.45 0.89 | 1.01 -1.70 0.28 | -1.93 0.79 -1.01 | 0.50 -0.44 1.10 | -0.29 0.34 -1.79 | 1.09 0.54 0.11 |
| Sn1 | -0.07 0.09 0.34 | -0.10 0.10 0.14 | 0.00 0.01 -0.11 | -0.04 0.08 -0.02 | 0.17 -0.01 -0.09 | -0.01 0.08 -0.07 |
| Sn2 | -0.08 -0.11 -0.04 | 0.02 -0.09 -0.10 | -0.15 0.51 0.20 | 0.02 -0.27 0.20 | -0.11 0.45 -0.22 | 0.04 -0.26 0.18 |

They add this to e, in C/m²:

```
-0.026   0.027   0.082  -0.001  -0.015   0.020
 0.005  -0.027   0.022   0.002   0.028   0.000
-0.084  -0.043  -0.032  -0.037   0.015   0.009
```

So the whole tensor is:

```
-0.024   0.024   0.083  -0.001  -0.017   0.020
 0.004  -0.035   0.027  -0.001   0.026  -0.002
-0.085  -0.048  -0.033  -0.033   0.008   0.008
```

Its largest entry has a size of 0.09 ± 0.01 C/m². Worked out again, it changes by 0.006 with every frequency raised by 0.08%, as the tests moved the first frozen mode, with its noise added in quadrature.

The same shifts lower the elastic constants by ΛᵀΦ⁻¹Λ/V, from a mean of 358.8 GPa for C₁₁, C₂₂ and C₃₃ with the atoms held to 157.1. At zero field, in GPa, they are:

```
152.7   71.1   63.0    0.2    6.5   -3.6
 71.1  174.8   43.6   12.6  -12.5   23.1
 63.0   43.6  143.8   27.6  -12.1   -0.8
  0.2   12.6   27.6   26.9    2.0    2.2
  6.5  -12.5  -12.1    2.0   42.5   -2.0
 -3.6   23.1   -0.8    2.2   -2.0   39.2
```

The response to a stress is d = e C⁻¹, in pC/N:

```
-0.68   0.19   1.07  -1.27   0.15   0.44
-0.08  -0.21   0.43  -0.45   0.71   0.13
-0.82   0.07   0.50  -1.82   0.57   0.24
```

Over all directions, the largest longitudinal coefficient, the charge on two faces for a force across them, is 1.1 ± 0.4 pC/N, along (0.29, -0.35, 0.89). Worked out again, it changes by 0.30 with every frequency raised by 0.08%, as the tests moved the first frozen mode, with its noise added in quadrature. The strained cells' mesh, cutoff and step weren't tested, and aren't in these error bars. In Kelvin's form, which doubles the shear constants, the lowest eigenvalue of the elastic constants is 27.8 GPa.

The log of the vibrations tells of the spins and the U.

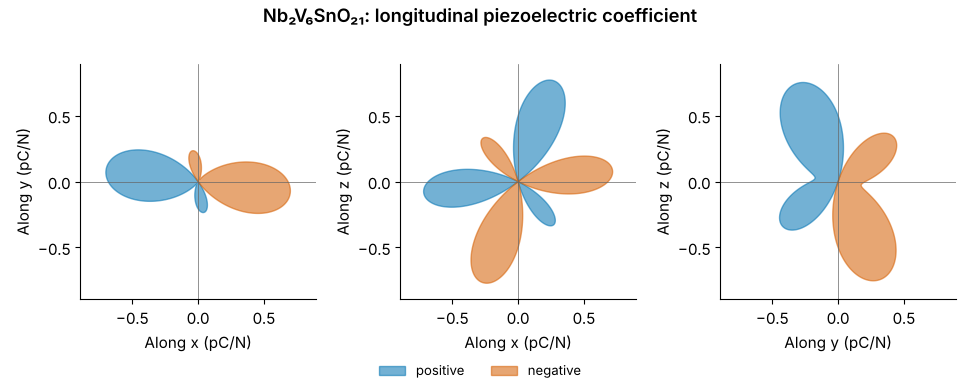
The longitudinal piezoelectric coefficient of polymorph S2389 of Nb2V6SnO21 in the three Cartesian planes. The distance from the centre is its size along that direction, and the colour its sign. A plane that looks empty has almost none.

## Polarisation

The point group 1 is polar. A polarisation has a meaning only against a non-polar reference, and the nearest centrosymmetric arrangement that was found in this cell needs an atom to move by 2.47 Å, so none is given.

## Second harmonics

The second-harmonic coefficients weren't calculated, since third-order perturbation theory was used only without spin.

The error bars are numerical, and rounded up. They leave out the functional's own error, which is usually the larger, and all effects of temperature.

```
Our DFT code, r²SCAN+rVV10+U with spin, the stress and forces of a strained cell: 60 atoms (P1 at rest), 4×3×3 k-points, 500 eV, 76 s (median of 12 runs) on one NVIDIA GB200 GPU
```

## Limits

All values are at 0 K, for a single domain.
